# The vibrations of Na2Li3In2Cu3Ag2Sn4S2O12

The nominal charges in Na2Li3In2Cu3Ag2Sn4S2O12 are Na +1, Li +1, In +1, Cu +1, Ag +1, Sn +4, S -2 and O -2. These are the harmonic vibrations of its low states, in a learned interatomic potential.

## S1, at 0.0 meV/atom

Harmonic phonons, in a supercell of 60 atoms: the mean frequency is 9.07 THz and the highest 21.30 THz.
At the few wave vectors tested for instability, no mode lies below 0.3i THz.
The zero-point energy is 56.3 meV/atom. The vibrational free energy is 17.4 meV/atom at 300 K and -227.5 at 900 K, with entropies of 3.00 and 6.01 k per atom.

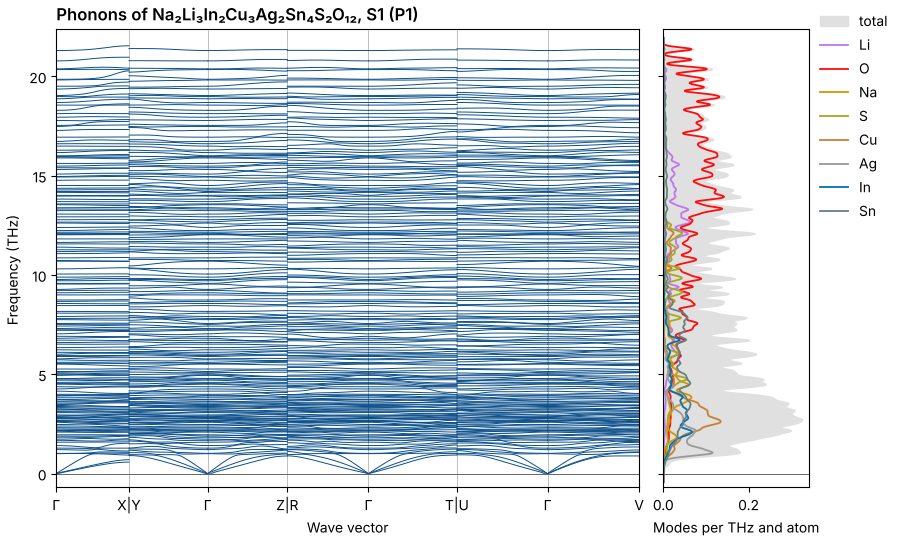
The phonon dispersion of S1, the lowest state, and its density of states by element, from finite displacements in a supercell of 480 atoms in the learned potential, with no splitting of longitudinal and transverse optical modes at Γ. No branch is imaginary by more than 0.1i THz. The top tenth of the frequency range, which ends near 21.5 THz, is 91% O by kinetic energy, and the lowest 15% of the modes are 31% Ag, 25% Cu and 15% In.

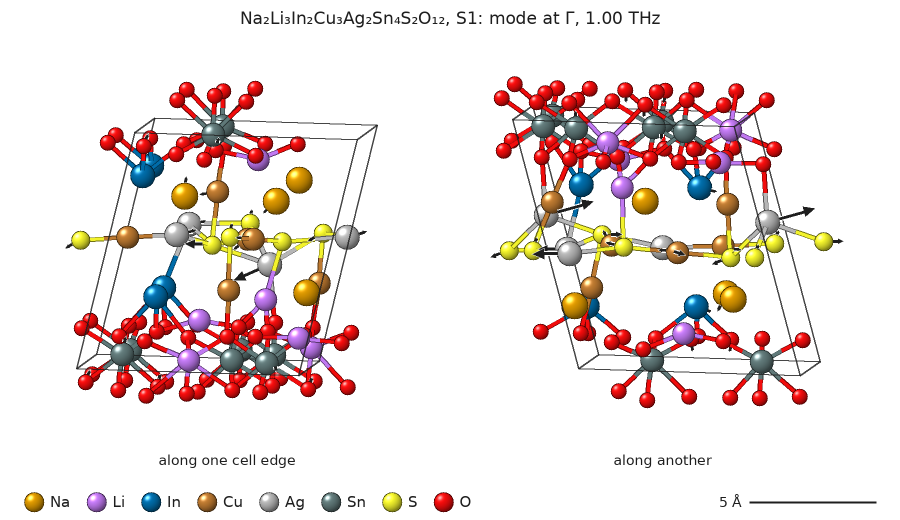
The lowest optical mode at Γ, in S1: 1.00 THz (33 cm⁻¹). By kinetic energy it is 75% Ag. The arrows give the atoms' displacements, much enlarged and seen along two edges of the cell. Those under 15% of the largest are left out.

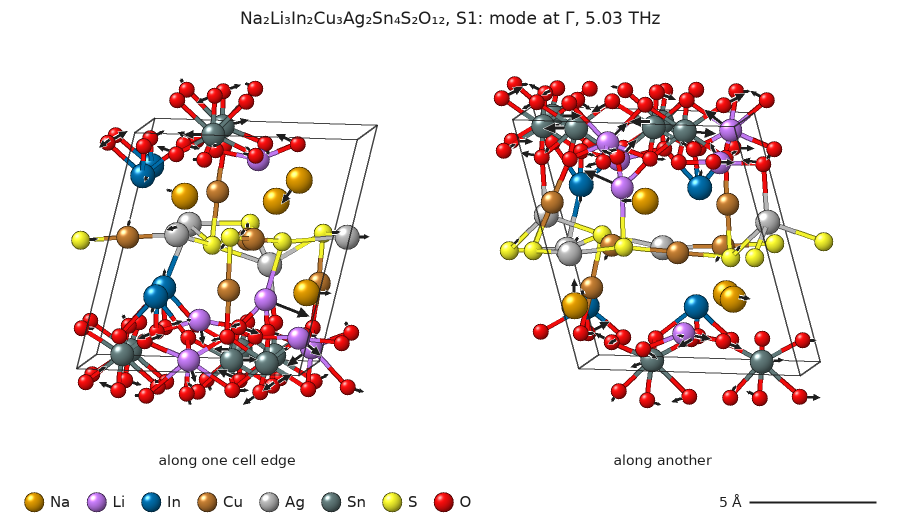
The mode at Γ in which Sn carries most of the motion, in S1: 5.03 THz (168 cm⁻¹). By kinetic energy it is 71% Sn and 11% O. The arrows give the atoms' displacements, much enlarged and seen along two edges of the cell. Those under 15% of the largest are left out.

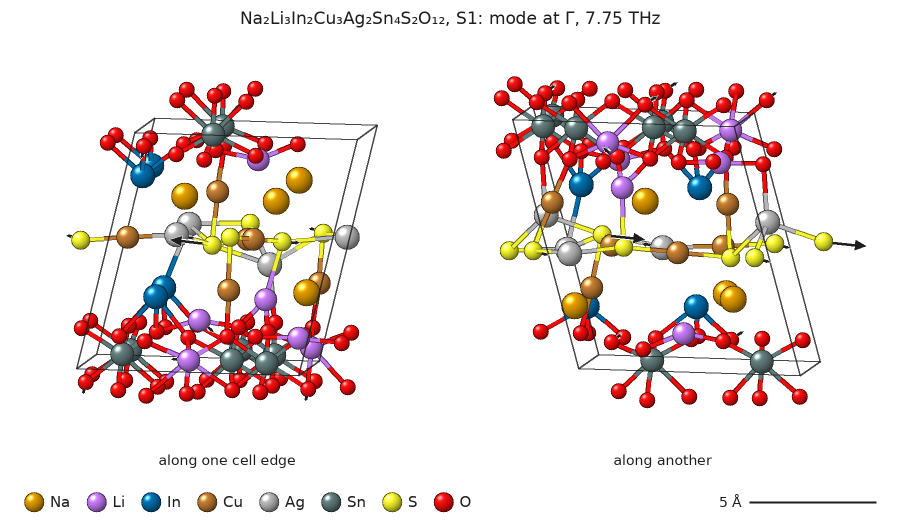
The mode at Γ in which S carries most of the motion, in S1: 7.75 THz (259 cm⁻¹). By kinetic energy it is 68% S and 13% Ag. The arrows give the atoms' displacements, much enlarged and seen along two edges of the cell. Those under 15% of the largest are left out.

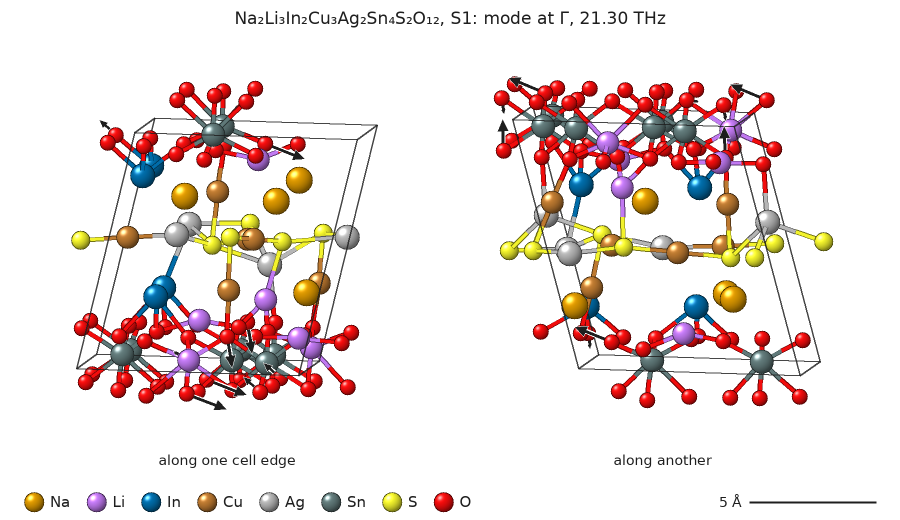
The highest mode at Γ, in S1: 21.30 THz (711 cm⁻¹). By kinetic energy it is 93% O. The arrows give the atoms' displacements, much enlarged and seen along two edges of the cell. Those under 15% of the largest are left out.

## S2, at +0.5 meV/atom

Harmonic phonons, in a supercell of 60 atoms: the mean frequency is 9.08 THz and the highest 20.37 THz.
At the few wave vectors tested for instability, no mode lies below 0.3i THz.
The zero-point energy is 56.3 meV/atom. The vibrational free energy is 19.3 meV/atom at 300 K and -221.6 at 900 K, with entropies of 2.92 and 5.94 k per atom.

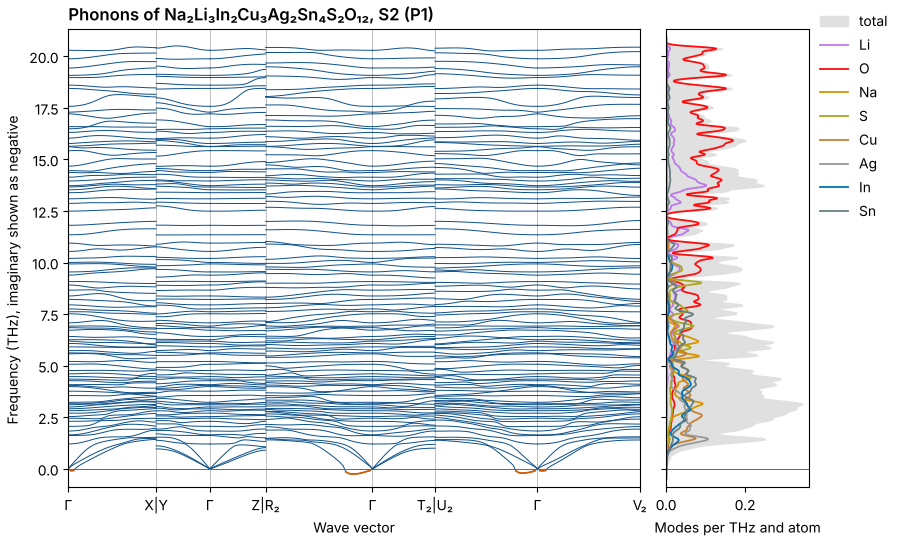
The phonon dispersion of S2, at +0.5 meV/atom, and its density of states by element, from finite displacements in a supercell of 480 atoms in the learned potential, with no splitting of longitudinal and transverse optical modes at Γ. A branch dips to 0.26i THz, but only where it is interpolated: at the wave vectors that the supercell holds, none is imaginary. The top tenth of the frequency range, which ends near 20.5 THz, is 91% O by kinetic energy, and the lowest 15% of the modes are 27% Ag and 26% Cu.

## S3, at +3.9 meV/atom

Harmonic phonons, in a supercell of 60 atoms: the mean frequency is 9.08 THz and the highest 20.49 THz.
At the few wave vectors tested for instability, no mode lies below 0.3i THz.
The zero-point energy is 56.4 meV/atom. The vibrational free energy is 19.3 meV/atom at 300 K and -221.7 at 900 K, with entropies of 2.92 and 5.94 k per atom.

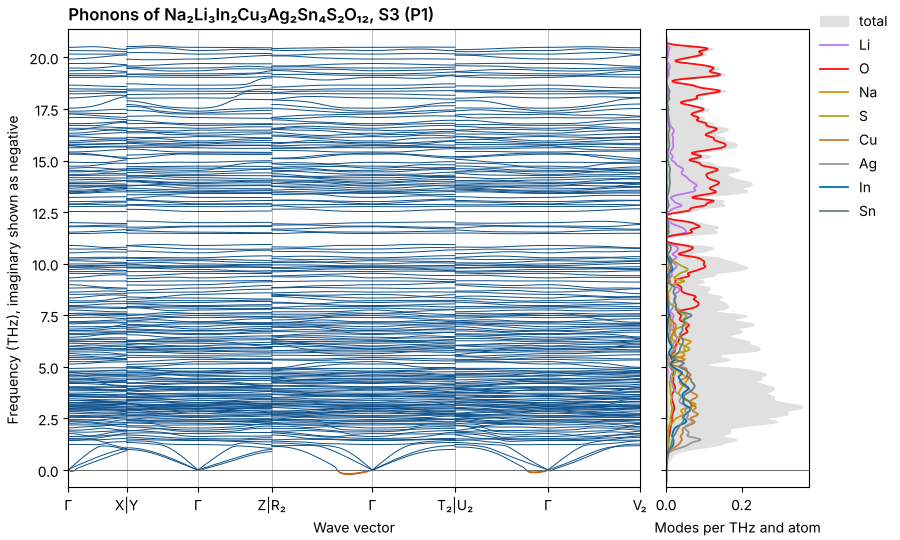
The phonon dispersion of S3, at +3.9 meV/atom, and its density of states by element, from finite displacements in a supercell of 480 atoms in the learned potential, with no splitting of longitudinal and transverse optical modes at Γ. A branch dips to 0.19i THz, but only where it is interpolated: at the wave vectors that the supercell holds, none is imaginary. The top tenth of the frequency range, which ends near 20.6 THz, is 91% O by kinetic energy, and the lowest 15% of the modes are 28% Ag, 25% Cu, 16% Sn and 15% In.
